# Raman spectra of a single crystal: YMnCNO3, polymorph S17

The nominal charges in YMnCNO3 are Y +3, Mn +2, C +4, N -3 and O -2.

The modes are from r²SCAN+rVV10 with a Hubbard U of 3.85 eV on Mn, and the response to a field from HSE06, in our DFT code. The log of the vibrations tells of the spins and the U.

A single crystal shows a mode's Raman tensor entry by entry. With the laser polarised along i and the analyser along j, a line's area goes as the square of the entry ij, summed over a degenerate mode's partners, times (ν₀ − ν)⁴ (n + 1)/ν, as in a powder. The tensors are those calculated for the Raman spectrum, in the Cartesian axes of the relaxed cell, and are printed in its log.

The largest area is that of the mode at 1332 cm⁻¹ (A) in the geometry zz, where the squared entry is 39.8158 Å⁴/amu. With that as 100, at 532 nm and 300 K, the areas are:

| cm⁻¹ | Symmetry | xx | yy | zz | yz | xz | xy |
| --- | --- | --- | --- | --- | --- | --- | --- |
| 43.1 | A | 0.4 | 0.1 | 0.4 | 0.8 | 1.3 | 0.9 |
| 46.0 | A | 1.9 | 0.0 | 0.8 | 2.1 | 10.8 | 1.4 |
| 61.2 | A | 6.3 | 0.1 | 0.2 | 0.0 | 22.2 | 6.7 |
| 73.3 | A | 8.5 | 5.8 | 29.0 | 0.0 | 0.1 | 0.2 |
| 76.3 | A | 1.8 | 0.9 | 3.5 | 6.6 | 0.1 | 0.0 |
| 92.8 | A | 1.5 | 0.1 | 2.0 | 1.3 | 1.3 | 0.0 |
| 102.7 | A | 12.7 | 0.0 | 0.2 | 0.0 | 3.8 | 0.1 |
| 103.0 | A | 3.1 | 0.2 | 0.7 | 0.0 | 0.9 | 0.0 |
| 109.6 | A | 1.3 | 2.8 | 6.2 | 8.9 | 0.0 | 0.1 |
| 116.7 | A | 0.1 | 2.8 | 1.9 | 0.2 | 4.7 | 0.1 |
| 118.3 | A | 0.2 | 0.1 | 0.1 | 0.3 | 3.6 | 0.2 |
| 120.4 | A | 0.2 | 0.1 | 0.0 | 1.3 | 4.6 | 0.0 |
| 133.3 | A | 0.9 | 1.8 | 0.4 | 15.1 | 9.3 | 0.2 |
| 135.5 | A | 0.7 | 2.0 | 0.8 | 11.4 | 0.0 | 0.2 |
| 143.6 | A | 0.0 | 0.0 | 1.3 | 1.9 | 5.5 | 0.4 |
| 147.9 | A | 0.2 | 0.4 | 4.9 | 6.9 | 7.8 | 0.1 |
| 154.0 | A | 0.0 | 0.3 | 0.0 | 0.0 | 7.8 | 0.0 |
| 160.9 | A | 0.3 | 0.7 | 1.7 | 3.3 | 7.2 | 0.1 |
| 166.9 | A | 0.0 | 0.6 | 1.4 | 0.3 | 5.1 | 0.2 |
| 172.8 | A | 0.0 | 0.1 | 0.0 | 0.7 | 0.7 | 0.4 |
| 186.4 | A | 0.4 | 0.2 | 0.2 | 1.2 | 0.0 | 0.0 |
| 188.8 | A | 0.5 | 2.7 | 0.7 | 1.2 | 0.4 | 0.5 |
| 196.1 | A | 0.5 | 2.4 | 0.4 | 0.0 | 1.7 | 0.5 |
| 200.6 | A | 1.7 | 0.0 | 1.1 | 1.4 | 0.1 | 1.5 |
| 206.9 | A | 1.1 | 0.0 | 0.3 | 0.3 | 2.9 | 6.3 |
| 221.4 | A | 1.5 | 0.9 | 0.2 | 0.1 | 0.6 | 0.2 |
| 228.4 | A | 0.1 | 0.6 | 0.8 | 0.7 | 0.1 | 0.2 |
| 237.0 | A | 0.2 | 0.4 | 1.3 | 3.6 | 0.6 | 0.5 |
| 245.1 | A | 0.8 | 0.0 | 0.4 | 0.0 | 0.0 | 0.0 |
| 249.2 | A | 0.8 | 0.9 | 0.1 | 2.0 | 2.7 | 1.1 |
| 250.1 | A | 0.1 | 0.0 | 0.2 | 2.1 | 1.4 | 0.5 |
| 254.6 | A | 5.9 | 0.5 | 2.9 | 0.0 | 0.4 | 0.0 |
| 260.5 | A | 0.3 | 0.3 | 4.3 | 0.5 | 0.0 | 0.0 |
| 263.4 | A | 0.3 | 0.3 | 0.3 | 5.5 | 1.0 | 0.4 |
| 277.0 | A | 0.4 | 0.1 | 0.5 | 0.0 | 0.5 | 0.0 |
| 277.4 | A | 0.1 | 2.3 | 0.1 | 0.1 | 9.3 | 0.9 |
| 283.9 | A | 3.4 | 0.8 | 1.5 | 0.2 | 0.2 | 0.2 |
| 292.2 | A | 0.7 | 3.5 | 0.7 | 0.4 | 2.1 | 0.9 |
| 299.0 | A | 1.2 | 0.1 | 0.1 | 2.6 | 5.8 | 0.4 |
| 305.9 | A | 0.4 | 0.0 | 1.0 | 1.1 | 1.7 | 0.1 |
| 312.6 | A | 2.2 | 1.8 | 0.1 | 0.0 | 1.1 | 0.1 |
| 326.6 | A | 0.2 | 0.1 | 0.1 | 0.0 | 1.0 | 0.2 |
| 338.4 | A | 0.3 | 0.3 | 0.0 | 1.2 | 5.8 | 0.3 |
| 341.1 | A | 0.1 | 0.0 | 0.2 | 0.3 | 11.2 | 1.1 |
| 348.8 | A | 0.0 | 0.1 | 0.1 | 0.3 | 0.1 | 0.0 |
| 364.9 | A | 0.0 | 0.0 | 1.7 | 0.0 | 0.0 | 0.1 |
| 386.7 | A | 0.4 | 1.4 | 1.7 | 0.0 | 0.2 | 0.3 |
| 406.4 | A | 0.2 | 2.3 | 0.0 | 3.6 | 0.0 | 0.0 |
| 414.7 | A | 7.1 | 22.5 | 3.6 | 1.7 | 0.0 | 0.0 |
| 419.9 | A | 0.0 | 2.1 | 0.5 | 3.4 | 0.0 | 0.2 |
| 426.3 | A | 0.4 | 5.2 | 0.1 | 0.0 | 0.0 | 0.0 |
| 432.4 | A | 0.9 | 3.4 | 2.7 | 4.2 | 2.1 | 0.0 |
| 447.6 | A | 0.0 | 0.3 | 6.6 | 1.3 | 3.8 | 0.0 |
| 473.4 | A | 0.8 | 2.3 | 1.9 | 0.1 | 3.4 | 0.0 |
| 493.1 | A | 0.0 | 0.0 | 0.2 | 0.0 | 3.0 | 0.0 |
| 503.8 | A | 0.2 | 0.5 | 0.5 | 0.8 | 5.0 | 0.0 |
| 518.1 | A | 0.4 | 0.3 | 2.0 | 0.0 | 0.4 | 0.2 |
| 525.7 | A | 0.8 | 0.0 | 0.1 | 0.0 | 0.3 | 0.0 |
| 593.5 | A | 0.5 | 0.3 | 8.0 | 2.5 | 0.2 | 0.0 |
| 595.8 | A | 0.0 | 0.0 | 1.0 | 1.4 | 0.0 | 0.0 |
| 604.1 | A | 1.6 | 1.3 | 2.7 | 1.3 | 0.0 | 0.0 |
| 646.9 | A | 0.0 | 0.3 | 0.0 | 0.1 | 0.0 | 0.0 |
| 658.5 | A | 0.0 | 0.0 | 0.1 | 0.2 | 0.3 | 0.1 |
| 669.4 | A | 0.2 | 0.5 | 0.0 | 0.0 | 0.3 | 0.0 |
| 670.7 | A | 0.1 | 0.0 | 0.0 | 0.0 | 1.1 | 0.3 |
| 680.6 | A | 0.0 | 1.4 | 0.5 | 0.0 | 0.1 | 0.0 |
| 688.5 | A | 0.0 | 0.0 | 0.1 | 0.0 | 0.1 | 0.3 |
| 722.2 | A | 0.0 | 0.0 | 0.1 | 0.5 | 0.1 | 0.0 |
| 741.9 | A | 0.0 | 0.2 | 0.1 | 0.5 | 0.4 | 0.0 |
| 834.3 | A | 0.1 | 0.0 | 0.1 | 0.0 | 0.0 | 0.0 |
| 837.9 | A | 0.2 | 0.0 | 0.0 | 0.1 | 0.0 | 0.0 |
| 1065.3 | A | 3.7 | 4.2 | 4.9 | 0.1 | 0.0 | 0.2 |
| 1076.7 | A | 2.7 | 4.7 | 5.4 | 0.2 | 0.1 | 0.1 |
| 1332.2 | A | 8.8 | 8.4 | 100.0 | 1.4 | 0.1 | 0.0 |
| 1333.2 | A | 1.1 | 2.5 | 19.8 | 0.3 | 1.0 | 0.0 |
| 1365.8 | A | 0.0 | 0.0 | 3.4 | 0.1 | 0.3 | 0.1 |
| 1393.9 | A | 0.1 | 0.3 | 0.0 | 0.2 | 0.0 | 0.1 |
| 1505.7 | A | 0.5 | 0.2 | 0.0 | 0.2 | 0.0 | 0.0 |
| 1541.2 | A | 0.4 | 0.3 | 0.3 | 0.0 | 0.1 | 0.0 |
| 2124.5 | A | 0.7 | 0.3 | 5.9 | 0.0 | 0.0 | 0.0 |
| 2187.6 | A | 0.1 | 0.4 | 3.4 | 0.1 | 0.1 | 0.0 |

The polar modes' values are for transverse waves, and a geometry that makes a longitudinal or an oblique wave would shift them.

The Raman tensors are static ones, which hold for a laser well below the crystal's electronic transitions. The laser's 2.33 eV is 1.03 eV below the smallest calculated gap. A band gap doesn't give the energies of any transitions within the d shell of Mn, which can lie below it. One near the laser's energy could change the lines' strengths.

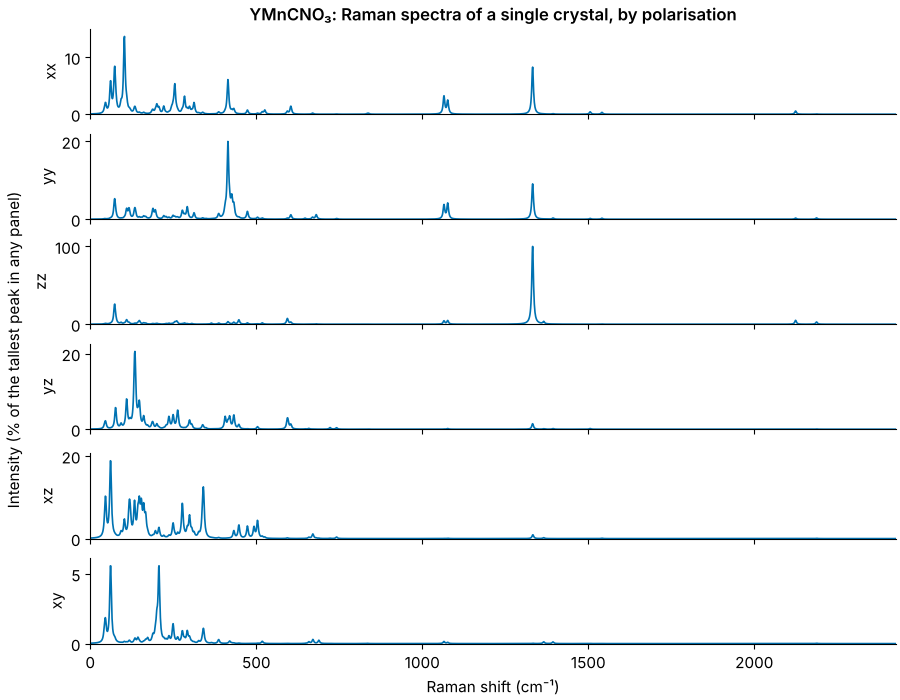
The Raman spectra of a single crystal of polymorph S17 of YMnCNO3 at 532 nm and 300 K, with resonance left out. Each panel's two letters are the Cartesian axes along which the incoming and the scattered light are polarised, and each has its own scale. Lines are drawn 6 cm⁻¹ wide.
